# Local structure and the atoms' vibrations: BaSrMo3PbO9, polymorph F1 (part 1 of 2)

The nominal charges in BaSrMo3PbO9 are Ba +2, Sr +2, Mo +4, Pb +2 and O -2.

The phonons here are calculated in the learned interatomic potential that was used for the structure search.

Total scattering and X-ray absorption fine structure see distances between atoms, blurred by vibration. Neighbours tend to move together, so the blur is less than their separate motions would give. For two atoms joined by the unit vector d, the mean square relative displacement is σ² = d·U₁·d + d·U₂·d − 2⟨(d·u₁)(d·u₂)⟩, where U is an atom's own mean square displacement and the last term is summed over all the phonons with their phases.

Polymorph F1 is an ensemble of orderings. This covers ordering F1-240 (Pmm2, 60 atoms), ordering F1-34 (Pmm2, 60 atoms) and ordering F1-106 (Pmm2, 60 atoms), which stand for 44%, 29% and 25% of its weight at 300 K, each for itself and for any uncalculated orderings that are assigned to it.

## Ordering F1-240

The phonons are the learned potential's, from a supercell of 3420 atoms and a mesh of 8×8×4 wave vectors. Distances are those of its static structure, with no thermal expansion.

### Near contacts

Each row is a set of contacts that symmetry makes equal, in the first shell of its two elements. Two elements are listed if their shortest distance is within 1.25 times the larger of their nearest-neighbour distances. A shell ends at the widest gap in their distances that begins within 1.35 times the shortest. σ² is in Å². The last column is the share of the two atoms' separate motion at 300 K that their moving together removes.

| Pair | Length (Å) | In the primitive cell | σ² at 20 K | σ² at 100 K | σ² at 200 K | σ² at 300 K | σ² at 450 K | σ² at 600 K | Correlation |
| --- | --- | --- | --- | --- | --- | --- | --- | --- | --- |
| Sr–O | 2.773 | 2 | 0.0059 | 0.0075 | 0.0116 | 0.0163 | 0.0236 | 0.0311 | 10% |
| Sr–O | 2.774 | 2 | 0.0059 | 0.0075 | 0.0116 | 0.0163 | 0.0237 | 0.0312 | 11% |
| Sr–O | 2.775 | 2 | 0.0054 | 0.0070 | 0.0106 | 0.0148 | 0.0214 | 0.0281 | 11% |
| Sr–O | 2.780 | 2 | 0.0054 | 0.0069 | 0.0104 | 0.0146 | 0.0210 | 0.0277 | 11% |
| Sr–O | 2.784 | 4 | 0.0054 | 0.0068 | 0.0103 | 0.0143 | 0.0207 | 0.0272 | 10% |
| Sr–O | 2.786 | 2 | 0.0059 | 0.0077 | 0.0119 | 0.0167 | 0.0242 | 0.0319 | 11% |
| Sr–O | 2.788 | 4 | 0.0054 | 0.0069 | 0.0104 | 0.0145 | 0.0210 | 0.0276 | 10% |
| Sr–O | 2.788 | 4 | 0.0054 | 0.0069 | 0.0105 | 0.0147 | 0.0213 | 0.0280 | 11% |
| Sr–O | 2.791 | 2 | 0.0054 | 0.0069 | 0.0105 | 0.0146 | 0.0212 | 0.0278 | 10% |
| Sr–O | 2.795 | 2 | 0.0060 | 0.0077 | 0.0120 | 0.0168 | 0.0244 | 0.0322 | 9% |
| Sr–O | 2.798 | 4 | 0.0059 | 0.0076 | 0.0117 | 0.0164 | 0.0238 | 0.0313 | 9% |
| Sr–O | 2.799 | 2 | 0.0059 | 0.0076 | 0.0117 | 0.0164 | 0.0238 | 0.0313 | 9% |
| Sr–O | 2.802 | 2 | 0.0055 | 0.0069 | 0.0105 | 0.0146 | 0.0212 | 0.0278 | 9% |
| Sr–O | 2.805 | 2 | 0.0054 | 0.0069 | 0.0104 | 0.0145 | 0.0210 | 0.0276 | 9% |
| Sr–O | 2.821 | 2 | 0.0059 | 0.0075 | 0.0116 | 0.0163 | 0.0236 | 0.0311 | 7% |
| Sr–O | 2.824 | 2 | 0.0059 | 0.0077 | 0.0120 | 0.0168 | 0.0245 | 0.0323 | 7% |
| Sr–O | 2.825 | 2 | 0.0061 | 0.0079 | 0.0123 | 0.0172 | 0.0251 | 0.0331 | 6% |
| Sr–O | 2.827 | 2 | 0.0061 | 0.0079 | 0.0122 | 0.0172 | 0.0251 | 0.0330 | 7% |
| Sr–O | 2.829 | 2 | 0.0059 | 0.0075 | 0.0116 | 0.0163 | 0.0237 | 0.0312 | 7% |
| Sr–O | 2.830 | 2 | 0.0062 | 0.0081 | 0.0127 | 0.0179 | 0.0261 | 0.0344 | 6% |
| Mo–O | 1.977 | 4 | 0.0022 | 0.0023 | 0.0027 | 0.0031 | 0.0040 | 0.0050 | 52% |
| Mo–O | 1.980 | 4 | 0.0022 | 0.0023 | 0.0026 | 0.0031 | 0.0039 | 0.0049 | 52% |
| Mo–O | 1.985 | 4 | 0.0022 | 0.0023 | 0.0026 | 0.0030 | 0.0038 | 0.0048 | 51% |
| Mo–O | 1.986 | 4 | 0.0022 | 0.0023 | 0.0026 | 0.0031 | 0.0040 | 0.0049 | 52% |
| Mo–O | 1.991 | 4 | 0.0023 | 0.0024 | 0.0028 | 0.0033 | 0.0043 | 0.0054 | 50% |
| Mo–O | 1.992 | 4 | 0.0022 | 0.0023 | 0.0026 | 0.0031 | 0.0039 | 0.0049 | 49% |
| Mo–O | 1.992 | 4 | 0.0022 | 0.0023 | 0.0026 | 0.0030 | 0.0039 | 0.0048 | 50% |
| Mo–O | 1.992 | 4 | 0.0022 | 0.0023 | 0.0026 | 0.0030 | 0.0038 | 0.0047 | 51% |
| Mo–O | 1.992 | 4 | 0.0023 | 0.0024 | 0.0027 | 0.0032 | 0.0042 | 0.0052 | 49% |
| Mo–O | 1.992 | 4 | 0.0023 | 0.0024 | 0.0027 | 0.0032 | 0.0041 | 0.0051 | 51% |
| Mo–O | 1.993 | 4 | 0.0023 | 0.0024 | 0.0028 | 0.0033 | 0.0043 | 0.0053 | 50% |
| Mo–O | 1.994 | 4 | 0.0022 | 0.0023 | 0.0026 | 0.0030 | 0.0038 | 0.0047 | 51% |
| Mo–O | 1.995 | 4 | 0.0022 | 0.0023 | 0.0026 | 0.0030 | 0.0038 | 0.0048 | 51% |
| Mo–O | 1.998 | 4 | 0.0023 | 0.0025 | 0.0029 | 0.0034 | 0.0044 | 0.0055 | 49% |
| Mo–O | 1.998 | 4 | 0.0022 | 0.0023 | 0.0026 | 0.0031 | 0.0039 | 0.0049 | 52% |
| Mo–O | 1.999 | 4 | 0.0023 | 0.0025 | 0.0028 | 0.0034 | 0.0043 | 0.0054 | 48% |
| Mo–O | 2.006 | 4 | 0.0023 | 0.0025 | 0.0029 | 0.0034 | 0.0044 | 0.0055 | 48% |
| Mo–O | 2.008 | 4 | 0.0024 | 0.0025 | 0.0029 | 0.0034 | 0.0044 | 0.0056 | 49% |
| Ba–O | 2.802 | 2 | 0.0041 | 0.0048 | 0.0066 | 0.0089 | 0.0126 | 0.0164 | 24% |
| Ba–O | 2.813 | 2 | 0.0042 | 0.0048 | 0.0067 | 0.0091 | 0.0129 | 0.0168 | 22% |
| Ba–O | 2.816 | 2 | 0.0046 | 0.0053 | 0.0074 | 0.0101 | 0.0144 | 0.0189 | 23% |
| Ba–O | 2.818 | 2 | 0.0042 | 0.0048 | 0.0066 | 0.0089 | 0.0126 | 0.0165 | 23% |
| Ba–O | 2.822 | 2 | 0.0041 | 0.0047 | 0.0066 | 0.0088 | 0.0125 | 0.0163 | 22% |
| Ba–O | 2.824 | 2 | 0.0041 | 0.0048 | 0.0066 | 0.0089 | 0.0126 | 0.0165 | 22% |
| Ba–O | 2.826 | 2 | 0.0046 | 0.0054 | 0.0076 | 0.0104 | 0.0149 | 0.0195 | 22% |
| Ba–O | 2.828 | 2 | 0.0046 | 0.0054 | 0.0077 | 0.0106 | 0.0151 | 0.0198 | 22% |
| Ba–O | 2.830 | 2 | 0.0042 | 0.0048 | 0.0067 | 0.0091 | 0.0129 | 0.0169 | 21% |
| Ba–O | 2.835 | 2 | 0.0046 | 0.0054 | 0.0077 | 0.0104 | 0.0149 | 0.0195 | 21% |
| Ba–O | 2.836 | 4 | 0.0047 | 0.0055 | 0.0078 | 0.0106 | 0.0152 | 0.0199 | 22% |
| Ba–O | 2.840 | 2 | 0.0045 | 0.0052 | 0.0073 | 0.0099 | 0.0142 | 0.0185 | 22% |
| Ba–O | 2.840 | 2 | 0.0045 | 0.0053 | 0.0076 | 0.0103 | 0.0147 | 0.0193 | 21% |
| Ba–O | 2.841 | 2 | 0.0045 | 0.0052 | 0.0073 | 0.0098 | 0.0140 | 0.0183 | 21% |
| Ba–O | 2.842 | 2 | 0.0045 | 0.0052 | 0.0073 | 0.0099 | 0.0142 | 0.0186 | 21% |
| Ba–O | 2.843 | 2 | 0.0046 | 0.0054 | 0.0077 | 0.0105 | 0.0150 | 0.0196 | 21% |
| Ba–O | 2.847 | 4 | 0.0045 | 0.0053 | 0.0075 | 0.0102 | 0.0145 | 0.0190 | 21% |
| Ba–O | 2.847 | 4 | 0.0045 | 0.0052 | 0.0074 | 0.0100 | 0.0143 | 0.0187 | 20% |
| Ba–O | 2.850 | 2 | 0.0045 | 0.0052 | 0.0074 | 0.0100 | 0.0143 | 0.0187 | 21% |
| Ba–O | 2.851 | 4 | 0.0045 | 0.0052 | 0.0074 | 0.0101 | 0.0144 | 0.0188 | 20% |
| Pb–O | 2.784 | 2 | 0.0066 | 0.0139 | 0.0248 | 0.0361 | 0.0535 | 0.0710 | −7% |
| Pb–O | 2.795 | 2 | 0.0068 | 0.0149 | 0.0268 | 0.0391 | 0.0580 | 0.0770 | −6% |
| Pb–O | 2.799 | 4 | 0.0067 | 0.0143 | 0.0256 | 0.0373 | 0.0553 | 0.0734 | −5% |
| Pb–O | 2.801 | 2 | 0.0070 | 0.0138 | 0.0245 | 0.0357 | 0.0529 | 0.0701 | −9% |
| Pb–O | 2.804 | 2 | 0.0064 | 0.0128 | 0.0226 | 0.0328 | 0.0485 | 0.0644 | −5% |
| Pb–O | 2.806 | 2 | 0.0064 | 0.0130 | 0.0230 | 0.0334 | 0.0494 | 0.0656 | −7% |
| Pb–O | 2.813 | 2 | 0.0068 | 0.0150 | 0.0270 | 0.0395 | 0.0585 | 0.0776 | −7% |
| Pb–O | 2.816 | 4 | 0.0078 | 0.0168 | 0.0303 | 0.0444 | 0.0659 | 0.0876 | −14% |
| Pb–O | 2.817 | 2 | 0.0072 | 0.0146 | 0.0260 | 0.0380 | 0.0563 | 0.0747 | −12% |
| Pb–O | 2.819 | 4 | 0.0078 | 0.0168 | 0.0303 | 0.0444 | 0.0659 | 0.0876 | −14% |
| Pb–O | 2.824 | 2 | 0.0074 | 0.0151 | 0.0270 | 0.0395 | 0.0585 | 0.0777 | −15% |
| Pb–O | 2.826 | 2 | 0.0068 | 0.0135 | 0.0238 | 0.0347 | 0.0514 | 0.0682 | −7% |
| Pb–O | 2.830 | 2 | 0.0073 | 0.0148 | 0.0263 | 0.0384 | 0.0569 | 0.0756 | −13% |
| Pb–O | 2.830 | 2 | 0.0068 | 0.0136 | 0.0240 | 0.0350 | 0.0518 | 0.0688 | −8% |
| Pb–O | 2.838 | 4 | 0.0067 | 0.0133 | 0.0236 | 0.0343 | 0.0508 | 0.0673 | −4% |
| Pb–O | 2.838 | 2 | 0.0074 | 0.0153 | 0.0274 | 0.0401 | 0.0594 | 0.0788 | −9% |
| Pb–O | 2.841 | 2 | 0.0072 | 0.0152 | 0.0273 | 0.0399 | 0.0592 | 0.0786 | −4% |
| Pb–O | 2.843 | 2 | 0.0067 | 0.0133 | 0.0235 | 0.0343 | 0.0507 | 0.0673 | −3% |
| Pb–O | 2.853 | 2 | 0.0068 | 0.0134 | 0.0237 | 0.0345 | 0.0511 | 0.0678 | −5% |
| Pb–O | 2.865 | 2 | 0.0072 | 0.0153 | 0.0275 | 0.0402 | 0.0596 | 0.0791 | −4% |
| Sr–Mo | 3.431 | 4 | 0.0025 | 0.0036 | 0.0061 | 0.0088 | 0.0129 | 0.0171 | 26% |
| Sr–Mo | 3.433 | 4 | 0.0024 | 0.0035 | 0.0059 | 0.0085 | 0.0125 | 0.0166 | 25% |
| Sr–Mo | 3.435 | 4 | 0.0024 | 0.0036 | 0.0060 | 0.0086 | 0.0127 | 0.0168 | 26% |
| Sr–Mo | 3.437 | 4 | 0.0024 | 0.0036 | 0.0060 | 0.0086 | 0.0127 | 0.0168 | 24% |
| Sr–Mo | 3.451 | 4 | 0.0024 | 0.0035 | 0.0059 | 0.0084 | 0.0124 | 0.0164 | 25% |
| Sr–Mo | 3.454 | 4 | 0.0025 | 0.0036 | 0.0061 | 0.0088 | 0.0129 | 0.0171 | 23% |
| Sr–Mo | 3.461 | 4 | 0.0025 | 0.0036 | 0.0060 | 0.0087 | 0.0128 | 0.0170 | 25% |
| Sr–Mo | 3.462 | 4 | 0.0025 | 0.0036 | 0.0060 | 0.0086 | 0.0127 | 0.0169 | 24% |
| Ba–Mo | 3.450 | 4 | 0.0017 | 0.0024 | 0.0038 | 0.0055 | 0.0080 | 0.0106 | 33% |
| Ba–Mo | 3.452 | 4 | 0.0017 | 0.0023 | 0.0037 | 0.0053 | 0.0077 | 0.0102 | 32% |
| Ba–Mo | 3.454 | 4 | 0.0018 | 0.0024 | 0.0039 | 0.0056 | 0.0082 | 0.0109 | 31% |
| Ba–Mo | 3.455 | 4 | 0.0017 | 0.0023 | 0.0037 | 0.0053 | 0.0077 | 0.0102 | 33% |
| Ba–Mo | 3.456 | 4 | 0.0017 | 0.0023 | 0.0038 | 0.0054 | 0.0079 | 0.0105 | 33% |
| Ba–Mo | 3.457 | 4 | 0.0017 | 0.0024 | 0.0039 | 0.0055 | 0.0081 | 0.0107 | 31% |
| Ba–Mo | 3.459 | 4 | 0.0017 | 0.0023 | 0.0036 | 0.0052 | 0.0076 | 0.0100 | 33% |
| Ba–Mo | 3.459 | 4 | 0.0017 | 0.0023 | 0.0037 | 0.0052 | 0.0076 | 0.0101 | 34% |
| Mo–Pb | 3.435 | 4 | 0.0028 | 0.0073 | 0.0138 | 0.0204 | 0.0304 | 0.0405 | 23% |
| Mo–Pb | 3.440 | 4 | 0.0030 | 0.0081 | 0.0154 | 0.0229 | 0.0342 | 0.0455 | 22% |
| Mo–Pb | 3.448 | 4 | 0.0029 | 0.0076 | 0.0145 | 0.0215 | 0.0321 | 0.0427 | 22% |
| Mo–Pb | 3.451 | 4 | 0.0030 | 0.0082 | 0.0156 | 0.0232 | 0.0346 | 0.0461 | 21% |
| Mo–Pb | 3.457 | 4 | 0.0030 | 0.0082 | 0.0156 | 0.0232 | 0.0346 | 0.0460 | 21% |
| Mo–Pb | 3.459 | 4 | 0.0029 | 0.0078 | 0.0149 | 0.0221 | 0.0330 | 0.0439 | 19% |
| Mo–Pb | 3.467 | 4 | 0.0028 | 0.0073 | 0.0139 | 0.0206 | 0.0307 | 0.0408 | 24% |
| Mo–Pb | 3.469 | 4 | 0.0030 | 0.0083 | 0.0158 | 0.0235 | 0.0351 | 0.0467 | 20% |

Where a shell is narrow, a measurement sees its thermal σ² and the static variance of its lengths added together. By kind, and split at any gap of over 0.2 Å, these are:

| Pair | Contacts in the primitive cell | Mean length (Å) | Static variance (Å²) | Thermal σ² at 20 K (Å²) | At 300 K | Range of lengths (Å) | Range of σ² at 300 K |
| --- | --- | --- | --- | --- | --- | --- | --- |
| Sr–O | 48 | 2.798 | 0.0003 | 0.0057 | 0.0157 | 2.773 to 2.830 | 0.0143 to 0.0179 |
| Mo–O | 72 | 1.993 | 0.0001 | 0.0023 | 0.0032 | 1.977 to 2.008 | 0.0030 to 0.0034 |
| Ba–O | 48 | 2.835 | 0.0002 | 0.0044 | 0.0099 | 2.802 to 2.851 | 0.0088 to 0.0106 |
| Pb–O | 48 | 2.821 | 0.0004 | 0.0070 | 0.0380 | 2.784 to 2.865 | 0.0328 to 0.0444 |
| Sr–Mo | 32 | 3.445 | 0.0001 | 0.0025 | 0.0086 | 3.431 to 3.462 | 0.0084 to 0.0088 |
| Ba–Mo | 32 | 3.455 | 0.0000 | 0.0017 | 0.0054 | 3.450 to 3.459 | 0.0052 to 0.0056 |
| Mo–Pb | 32 | 3.453 | 0.0001 | 0.0029 | 0.0222 | 3.435 to 3.469 | 0.0204 to 0.0235 |

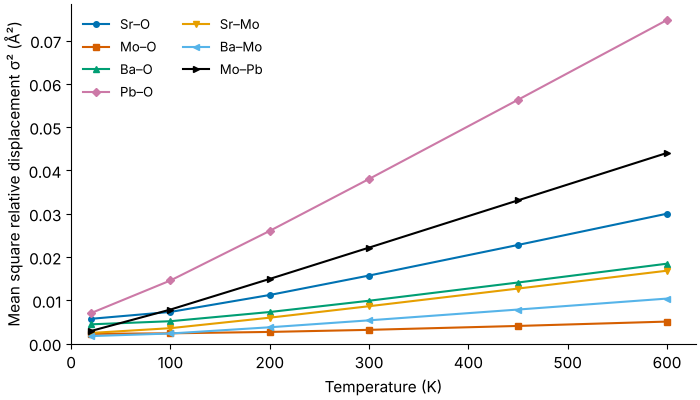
The mean σ² of each kind of near contact in ordering F1-240. A stiff bond has a small value that rises slowly.

### Pair distribution

Every pair within 13.5 Å adds a Gaussian of variance σ² at its distance. With ρᵢⱼ(r) the pairs of two elements per Å and per atom, each counted from both of its atoms, ρ the atoms per Å³ and w an element's weight, G(r) = Σ wᵢ·wⱼ·ρᵢⱼ(r)/(⟨w⟩²·r) − 4πr·ρ. Here ρ = 1/12.658. For X-rays w is taken as the atomic number, and for neutrons it is the natural element's scattering length in pymatgen's table. At 300 K, in 1/Å²:

| r (Å) | X-rays | neutrons |
| --- | --- | --- |
| 1.20 | −1.19 | −1.19 |
| 1.30 | −1.29 | −1.29 |
| 1.40 | −1.39 | −1.39 |
| 1.50 | −1.49 | −1.49 |
| 1.60 | −1.59 | −1.59 |
| 1.70 | −1.69 | −1.69 |
| 1.80 | −1.77 | −1.76 |
| 1.90 | −0.62 | 0.44 |
| 2.00 | 2.53 | 6.33 |
| 2.10 | −1.35 | −0.74 |
| 2.20 | −2.17 | −2.16 |
| 2.30 | −2.24 | −2.22 |
| 2.40 | −2.23 | −2.18 |
| 2.50 | −2.06 | −1.86 |
| 2.60 | −1.45 | −0.59 |
| 2.70 | 0.09 | 3.75 |
| 2.80 | 1.64 | 8.76 |
| 2.90 | 0.60 | 5.34 |
| 3.00 | −1.45 | −0.28 |
| 3.10 | −2.26 | −2.26 |
| 3.20 | −1.70 | −2.54 |
| 3.30 | 1.38 | −1.72 |
| 3.40 | 8.93 | 0.46 |
| 3.50 | 8.91 | 0.31 |
| 3.60 | 1.08 | −2.10 |
| 3.70 | −1.67 | −2.93 |
| 3.80 | −1.26 | −2.49 |
| 3.90 | 2.60 | −0.05 |
| 4.00 | 5.92 | 2.05 |
| 4.10 | 0.42 | −1.46 |
| 4.20 | −2.53 | −3.09 |
| 4.30 | −2.40 | −1.50 |
| 4.40 | −0.11 | 3.27 |
| 4.50 | −0.04 | 3.60 |
| 4.60 | −2.47 | −0.59 |
| 4.70 | −2.64 | −0.10 |
| 4.80 | −0.41 | 5.06 |
| 4.90 | 0.50 | 7.11 |
| 5.00 | −1.82 | 2.28 |
| 5.10 | −3.91 | −2.60 |
| 5.20 | −4.61 | −4.53 |
| 5.30 | −4.44 | −4.91 |
| 5.40 | −3.39 | −4.45 |
| 5.50 | −0.19 | −2.20 |
| 5.60 | 6.87 | 2.11 |
| 5.70 | 4.71 | 0.95 |
| 5.80 | −1.19 | −1.99 |
| 5.90 | −1.12 | 0.82 |
| 6.00 | −0.59 | 3.02 |
| 6.10 | −2.63 | 0.06 |
| 6.20 | −2.60 | 1.18 |
| 6.30 | −1.21 | 3.47 |
| 6.40 | 0.53 | 1.47 |
| 6.50 | 6.99 | −0.17 |
| 6.60 | 14.31 | 0.42 |
| 6.70 | 8.29 | −1.49 |
| 6.80 | 2.03 | −2.67 |
| 6.90 | 2.00 | −2.00 |
| 7.00 | −1.95 | −3.49 |
| 7.10 | −3.12 | −1.84 |
| 7.20 | −2.16 | 1.31 |
| 7.30 | −2.49 | 2.45 |
| 7.40 | −1.11 | 7.11 |
| 7.50 | −1.21 | 7.10 |
| 7.60 | −3.91 | 0.20 |
| 7.70 | −5.91 | −5.07 |
| 7.80 | −6.09 | −6.47 |
| 7.90 | −4.07 | −5.42 |
| 8.00 | −2.81 | −4.16 |

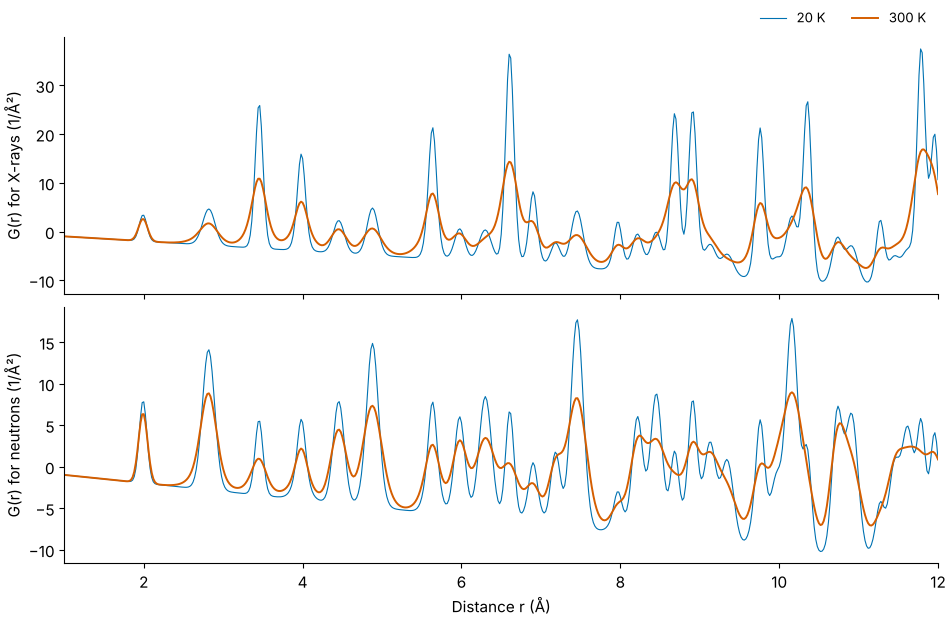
The reduced pair distribution function of ordering F1-240 at 20 and 300 K, weighted for X-rays and for neutrons. The peaks' widths come from harmonic vibration alone, with no instrument's blur.

### Kinetic energies and isotopes

An atom's kinetic energy K is half of its share of every mode's energy, and its mean force constant is its mass times its mean square angular frequency. K exceeds the classical 3kT/2 by an amount that, when hot, goes as the force constant over the mass, so among one element's sites the stiffest draws the heavy isotopes most. Modes too soft to count elsewhere are given their classical energy here. For a nominal isotope one unit heavier than the element's mean mass m, whether or not it has one, ln β = (K/kT − 3/2)/(m + 1), to first order in the mass. For the first site below at 300 K that is (52.371/25.852 − 1.5)/(16.00 + 1) = 30.93×10⁻³. Between two phases at equilibrium the difference of their 1000 ln β is the vibrational part of the fractionation, per thousand. In the heaviest elements the nucleus's size matters more.

| Element | Atoms | Nearest neighbour (Å) | K at 20 K (meV) | K at 300 K | K at 600 K | Force constant (N/m) | 1000 ln β at 300 K | At 600 K |
| --- | --- | --- | --- | --- | --- | --- | --- | --- |
| O | 4 | 1.985 | 38.652 | 52.371 | 84.891 | 192 | 30.93 | 8.35 |
| O | 4 | 1.998 | 36.183 | 50.899 | 84.055 | 169 | 27.58 | 7.39 |
| O | 2 | 1.991 | 37.606 | 51.706 | 84.508 | 181 | 29.42 | 7.91 |
| O | 2 | 1.992 | 38.167 | 52.064 | 84.717 | 187 | 30.23 | 8.15 |
| O | 2 | 1.992 | 37.577 | 51.699 | 84.508 | 181 | 29.40 | 7.91 |
| O | 2 | 1.993 | 37.433 | 51.636 | 84.471 | 180 | 29.26 | 7.87 |
| O | 2 | 1.994 | 39.427 | 52.620 | 85.009 | 194 | 31.50 | 8.48 |
| O | 2 | 1.977 | 37.803 | 52.074 | 84.747 | 188 | 30.26 | 8.18 |
| O | 2 | 2.008 | 37.219 | 51.284 | 84.244 | 174 | 28.46 | 7.61 |
| O | 2 | 1.980 | 38.923 | 52.576 | 85.015 | 195 | 31.40 | 8.49 |
| O | 4 | 1.995 | 39.291 | 52.534 | 84.959 | 193 | 31.30 | 8.42 |
| O | 2 | 1.992 | 39.512 | 52.703 | 85.057 | 196 | 31.69 | 8.53 |
| O | 2 | 1.992 | 38.803 | 52.283 | 84.819 | 189 | 30.73 | 8.26 |
| O | 2 | 2.006 | 37.398 | 51.344 | 84.279 | 175 | 28.59 | 7.65 |
| O | 2 | 1.992 | 38.175 | 52.077 | 84.724 | 187 | 30.26 | 8.16 |
| Sr | 1 | 2.774 | 10.118 | 39.742 | 78.042 | 68 | 0.42 | 0.11 |
| Sr | 1 | 2.780 | 10.127 | 39.743 | 78.042 | 68 | 0.42 | 0.11 |
| Sr | 1 | 2.775 | 10.177 | 39.752 | 78.047 | 68 | 0.43 | 0.11 |
| Sr | 1 | 2.773 | 10.162 | 39.748 | 78.045 | 68 | 0.42 | 0.11 |
| Mo | 4 | 1.985 | 23.929 | 44.504 | 80.544 | 462 | 2.28 | 0.60 |
| Mo | 4 | 1.977 | 23.264 | 44.241 | 80.405 | 440 | 2.18 | 0.57 |
| Mo | 4 | 1.980 | 23.470 | 44.310 | 80.440 | 446 | 2.21 | 0.58 |
| Ba | 1 | 2.802 | 10.995 | 39.908 | 78.125 | 124 | 0.32 | 0.08 |
| Ba | 1 | 2.813 | 10.880 | 39.884 | 78.113 | 121 | 0.31 | 0.08 |
| Ba | 1 | 2.818 | 10.915 | 39.888 | 78.115 | 122 | 0.31 | 0.08 |
| Ba | 1 | 2.816 | 10.919 | 39.889 | 78.116 | 122 | 0.31 | 0.08 |
| Pb | 1 | 2.784 | 4.694 | 39.031 | 77.684 | 42 | 0.05 | 0.01 |
| Pb | 1 | 2.795 | 4.684 | 39.028 | 77.683 | 42 | 0.05 | 0.01 |
| Pb | 1 | 2.813 | 4.684 | 39.028 | 77.683 | 42 | 0.05 | 0.01 |
| Pb | 1 | 2.799 | 4.831 | 39.041 | 77.689 | 44 | 0.05 | 0.01 |

## Ordering F1-34

The phonons are the learned potential's, from a supercell of 3420 atoms and a mesh of 8×8×4 wave vectors. Distances are those of its static structure, with no thermal expansion.

### Near contacts

Each row is a set of contacts that symmetry makes equal, in the first shell of its two elements. Two elements are listed if their shortest distance is within 1.25 times the larger of their nearest-neighbour distances. A shell ends at the widest gap in their distances that begins within 1.35 times the shortest. σ² is in Å². The last column is the share of the two atoms' separate motion at 300 K that their moving together removes.

| Pair | Length (Å) | In the primitive cell | σ² at 20 K | σ² at 100 K | σ² at 200 K | σ² at 300 K | σ² at 450 K | σ² at 600 K | Correlation |
| --- | --- | --- | --- | --- | --- | --- | --- | --- | --- |
| Sr–O | 2.744 | 2 | 0.0054 | 0.0067 | 0.0100 | 0.0139 | 0.0201 | 0.0264 | 14% |
| Sr–O | 2.765 | 2 | 0.0053 | 0.0066 | 0.0100 | 0.0138 | 0.0199 | 0.0262 | 12% |
| Sr–O | 2.773 | 2 | 0.0053 | 0.0066 | 0.0099 | 0.0138 | 0.0199 | 0.0262 | 12% |
| Sr–O | 2.776 | 4 | 0.0055 | 0.0069 | 0.0105 | 0.0147 | 0.0212 | 0.0279 | 11% |
| Sr–O | 2.779 | 2 | 0.0054 | 0.0069 | 0.0104 | 0.0145 | 0.0210 | 0.0276 | 10% |
| Sr–O | 2.784 | 2 | 0.0059 | 0.0074 | 0.0114 | 0.0160 | 0.0232 | 0.0305 | 10% |
| Sr–O | 2.785 | 2 | 0.0062 | 0.0080 | 0.0125 | 0.0176 | 0.0256 | 0.0337 | 9% |
| Sr–O | 2.790 | 2 | 0.0058 | 0.0073 | 0.0112 | 0.0157 | 0.0227 | 0.0299 | 11% |
| Sr–O | 2.791 | 4 | 0.0057 | 0.0072 | 0.0110 | 0.0154 | 0.0224 | 0.0294 | 11% |
| Sr–O | 2.793 | 2 | 0.0059 | 0.0075 | 0.0115 | 0.0161 | 0.0233 | 0.0307 | 9% |
| Sr–O | 2.795 | 2 | 0.0055 | 0.0070 | 0.0107 | 0.0150 | 0.0217 | 0.0285 | 9% |
| Sr–O | 2.796 | 2 | 0.0056 | 0.0072 | 0.0110 | 0.0154 | 0.0224 | 0.0294 | 9% |
| Sr–O | 2.796 | 2 | 0.0054 | 0.0068 | 0.0102 | 0.0142 | 0.0205 | 0.0270 | 9% |
| Sr–O | 2.801 | 2 | 0.0062 | 0.0081 | 0.0126 | 0.0178 | 0.0259 | 0.0342 | 7% |
| Sr–O | 2.802 | 2 | 0.0059 | 0.0075 | 0.0115 | 0.0162 | 0.0235 | 0.0309 | 8% |
| Sr–O | 2.803 | 2 | 0.0059 | 0.0075 | 0.0116 | 0.0163 | 0.0237 | 0.0312 | 8% |
| Sr–O | 2.815 | 4 | 0.0059 | 0.0076 | 0.0117 | 0.0165 | 0.0239 | 0.0315 | 9% |
| Sr–O | 2.819 | 2 | 0.0060 | 0.0078 | 0.0122 | 0.0171 | 0.0249 | 0.0328 | 8% |
| Sr–O | 2.822 | 4 | 0.0059 | 0.0077 | 0.0120 | 0.0168 | 0.0245 | 0.0323 | 8% |
| Sr–O | 2.839 | 2 | 0.0059 | 0.0077 | 0.0119 | 0.0167 | 0.0243 | 0.0320 | 6% |
| Mo–O | 1.968 | 4 | 0.0021 | 0.0022 | 0.0025 | 0.0029 | 0.0037 | 0.0045 | 53% |
| Mo–O | 1.971 | 4 | 0.0021 | 0.0022 | 0.0025 | 0.0029 | 0.0037 | 0.0046 | 53% |
| Mo–O | 1.977 | 4 | 0.0022 | 0.0023 | 0.0026 | 0.0030 | 0.0038 | 0.0048 | 54% |
| Mo–O | 1.980 | 4 | 0.0022 | 0.0023 | 0.0026 | 0.0030 | 0.0038 | 0.0047 | 52% |
| Mo–O | 1.981 | 4 | 0.0022 | 0.0023 | 0.0026 | 0.0030 | 0.0039 | 0.0048 | 53% |
| Mo–O | 1.985 | 4 | 0.0022 | 0.0023 | 0.0025 | 0.0029 | 0.0037 | 0.0046 | 53% |
| Mo–O | 1.985 | 4 | 0.0022 | 0.0024 | 0.0027 | 0.0032 | 0.0041 | 0.0051 | 51% |
| Mo–O | 1.992 | 4 | 0.0022 | 0.0024 | 0.0027 | 0.0032 | 0.0041 | 0.0051 | 49% |
| Mo–O | 1.993 | 4 | 0.0023 | 0.0024 | 0.0027 | 0.0032 | 0.0041 | 0.0051 | 51% |
| Mo–O | 1.999 | 4 | 0.0023 | 0.0024 | 0.0027 | 0.0032 | 0.0041 | 0.0052 | 48% |
| Mo–O | 2.003 | 4 | 0.0023 | 0.0024 | 0.0028 | 0.0033 | 0.0042 | 0.0052 | 48% |
| Mo–O | 2.003 | 4 | 0.0023 | 0.0024 | 0.0028 | 0.0033 | 0.0043 | 0.0053 | 48% |
| Mo–O | 2.003 | 4 | 0.0023 | 0.0025 | 0.0028 | 0.0033 | 0.0043 | 0.0054 | 48% |
| Mo–O | 2.004 | 4 | 0.0023 | 0.0024 | 0.0027 | 0.0032 | 0.0042 | 0.0052 | 49% |
| Mo–O | 2.004 | 4 | 0.0023 | 0.0024 | 0.0028 | 0.0033 | 0.0043 | 0.0053 | 49% |
| Mo–O | 2.007 | 4 | 0.0023 | 0.0025 | 0.0028 | 0.0034 | 0.0044 | 0.0055 | 48% |
| Mo–O | 2.008 | 4 | 0.0023 | 0.0025 | 0.0028 | 0.0034 | 0.0044 | 0.0055 | 48% |
| Mo–O | 2.011 | 4 | 0.0024 | 0.0025 | 0.0029 | 0.0034 | 0.0044 | 0.0055 | 48% |
| Ba–O | 2.818 | 4 | 0.0042 | 0.0049 | 0.0068 | 0.0091 | 0.0130 | 0.0169 | 23% |
| Ba–O | 2.819 | 4 | 0.0042 | 0.0049 | 0.0067 | 0.0091 | 0.0129 | 0.0169 | 22% |
| Ba–O | 2.825 | 2 | 0.0042 | 0.0048 | 0.0067 | 0.0090 | 0.0128 | 0.0167 | 22% |
| Ba–O | 2.826 | 2 | 0.0045 | 0.0051 | 0.0072 | 0.0097 | 0.0139 | 0.0182 | 22% |
| Ba–O | 2.827 | 2 | 0.0042 | 0.0048 | 0.0067 | 0.0091 | 0.0129 | 0.0168 | 22% |
| Ba–O | 2.829 | 2 | 0.0046 | 0.0053 | 0.0075 | 0.0102 | 0.0146 | 0.0191 | 21% |
| Ba–O | 2.829 | 2 | 0.0044 | 0.0052 | 0.0073 | 0.0099 | 0.0141 | 0.0184 | 22% |
| Ba–O | 2.833 | 4 | 0.0046 | 0.0054 | 0.0076 | 0.0104 | 0.0148 | 0.0194 | 21% |
| Ba–O | 2.835 | 2 | 0.0042 | 0.0049 | 0.0069 | 0.0093 | 0.0132 | 0.0172 | 22% |
| Ba–O | 2.842 | 2 | 0.0045 | 0.0052 | 0.0073 | 0.0100 | 0.0142 | 0.0186 | 21% |
| Ba–O | 2.842 | 2 | 0.0042 | 0.0049 | 0.0069 | 0.0093 | 0.0132 | 0.0172 | 20% |
| Ba–O | 2.843 | 2 | 0.0045 | 0.0053 | 0.0075 | 0.0102 | 0.0145 | 0.0190 | 22% |
| Ba–O | 2.847 | 2 | 0.0048 | 0.0056 | 0.0081 | 0.0111 | 0.0160 | 0.0209 | 20% |
| Ba–O | 2.848 | 2 | 0.0046 | 0.0053 | 0.0076 | 0.0103 | 0.0147 | 0.0193 | 21% |
| Ba–O | 2.850 | 2 | 0.0045 | 0.0053 | 0.0075 | 0.0102 | 0.0145 | 0.0190 | 20% |
| Ba–O | 2.851 | 2 | 0.0047 | 0.0055 | 0.0078 | 0.0106 | 0.0152 | 0.0199 | 19% |
| Ba–O | 2.851 | 2 | 0.0045 | 0.0052 | 0.0074 | 0.0101 | 0.0145 | 0.0189 | 20% |
| Ba–O | 2.852 | 2 | 0.0046 | 0.0054 | 0.0077 | 0.0104 | 0.0149 | 0.0195 | 21% |
| Ba–O | 2.855 | 2 | 0.0048 | 0.0057 | 0.0082 | 0.0112 | 0.0161 | 0.0211 | 20% |
| Ba–O | 2.861 | 4 | 0.0046 | 0.0054 | 0.0077 | 0.0105 | 0.0150 | 0.0197 | 19% |
| Pb–O | 2.706 | 2 | 0.0069 | 0.0131 | 0.0229 | 0.0334 | 0.0493 | 0.0654 | −8% |
| Pb–O | 2.708 | 2 | 0.0063 | 0.0120 | 0.0210 | 0.0304 | 0.0449 | 0.0595 | −5% |
| Pb–O | 2.718 | 2 | 0.0063 | 0.0120 | 0.0210 | 0.0305 | 0.0450 | 0.0596 | −5% |
| Pb–O | 2.720 | 2 | 0.0064 | 0.0124 | 0.0217 | 0.0316 | 0.0466 | 0.0618 | −6% |
| Pb–O | 2.757 | 2 | 0.0072 | 0.0143 | 0.0255 | 0.0372 | 0.0550 | 0.0731 | −15% |
| Pb–O | 2.805 | 4 | 0.0065 | 0.0135 | 0.0241 | 0.0351 | 0.0519 | 0.0688 | −8% |
| Pb–O | 2.806 | 4 | 0.0078 | 0.0169 | 0.0305 | 0.0448 | 0.0664 | 0.0883 | −18% |
| Pb–O | 2.815 | 2 | 0.0073 | 0.0151 | 0.0270 | 0.0395 | 0.0585 | 0.0776 | −9% |
| Pb–O | 2.824 | 2 | 0.0074 | 0.0155 | 0.0279 | 0.0408 | 0.0605 | 0.0803 | −9% |
| Pb–O | 2.830 | 2 | 0.0067 | 0.0132 | 0.0233 | 0.0339 | 0.0501 | 0.0665 | −3% |
| Pb–O | 2.834 | 4 | 0.0073 | 0.0144 | 0.0256 | 0.0373 | 0.0552 | 0.0733 | −14% |
| Pb–O | 2.835 | 2 | 0.0068 | 0.0132 | 0.0232 | 0.0337 | 0.0499 | 0.0662 | −9% |
| Pb–O | 2.847 | 4 | 0.0063 | 0.0117 | 0.0203 | 0.0294 | 0.0433 | 0.0574 | 1% |
| Pb–O | 2.857 | 2 | 0.0065 | 0.0138 | 0.0247 | 0.0360 | 0.0533 | 0.0707 | −5% |
| Pb–O | 2.862 | 2 | 0.0062 | 0.0120 | 0.0211 | 0.0306 | 0.0452 | 0.0599 | −6% |
| Pb–O | 2.871 | 2 | 0.0071 | 0.0146 | 0.0261 | 0.0381 | 0.0565 | 0.0750 | −7% |
| Pb–O | 2.881 | 2 | 0.0071 | 0.0141 | 0.0250 | 0.0364 | 0.0539 | 0.0715 | −7% |
| Pb–O | 2.905 | 2 | 0.0070 | 0.0135 | 0.0239 | 0.0348 | 0.0514 | 0.0682 | −11% |
| Pb–O | 2.939 | 2 | 0.0064 | 0.0120 | 0.0209 | 0.0303 | 0.0447 | 0.0593 | −1% |
| Pb–O | 2.941 | 2 | 0.0063 | 0.0117 | 0.0203 | 0.0295 | 0.0435 | 0.0576 | 0% |
| Sr–Mo | 3.411 | 4 | 0.0024 | 0.0033 | 0.0055 | 0.0080 | 0.0117 | 0.0155 | 28% |
| Sr–Mo | 3.424 | 4 | 0.0024 | 0.0035 | 0.0059 | 0.0086 | 0.0126 | 0.0167 | 24% |
| Sr–Mo | 3.436 | 4 | 0.0024 | 0.0036 | 0.0060 | 0.0087 | 0.0127 | 0.0169 | 26% |
| Sr–Mo | 3.437 | 4 | 0.0024 | 0.0034 | 0.0056 | 0.0080 | 0.0118 | 0.0157 | 26% |
| Sr–Mo | 3.445 | 4 | 0.0025 | 0.0036 | 0.0061 | 0.0088 | 0.0129 | 0.0171 | 24% |
| Sr–Mo | 3.449 | 4 | 0.0025 | 0.0036 | 0.0061 | 0.0088 | 0.0129 | 0.0171 | 23% |
| Sr–Mo | 3.453 | 4 | 0.0025 | 0.0037 | 0.0062 | 0.0090 | 0.0132 | 0.0175 | 24% |
| Sr–Mo | 3.453 | 4 | 0.0025 | 0.0037 | 0.0063 | 0.0091 | 0.0134 | 0.0177 | 24% |
| Ba–Mo | 3.450 | 4 | 0.0017 | 0.0024 | 0.0039 | 0.0055 | 0.0081 | 0.0107 | 31% |
| Ba–Mo | 3.457 | 4 | 0.0018 | 0.0024 | 0.0039 | 0.0056 | 0.0082 | 0.0108 | 31% |
| Ba–Mo | 3.458 | 4 | 0.0017 | 0.0023 | 0.0036 | 0.0051 | 0.0075 | 0.0099 | 34% |
| Ba–Mo | 3.460 | 4 | 0.0018 | 0.0024 | 0.0039 | 0.0056 | 0.0082 | 0.0108 | 31% |
| Ba–Mo | 3.462 | 4 | 0.0017 | 0.0023 | 0.0037 | 0.0052 | 0.0076 | 0.0101 | 33% |
| Ba–Mo | 3.463 | 4 | 0.0018 | 0.0025 | 0.0040 | 0.0057 | 0.0084 | 0.0111 | 31% |
| Ba–Mo | 3.463 | 4 | 0.0018 | 0.0024 | 0.0039 | 0.0056 | 0.0082 | 0.0108 | 31% |
| Ba–Mo | 3.467 | 4 | 0.0018 | 0.0024 | 0.0040 | 0.0057 | 0.0083 | 0.0110 | 31% |
